# Thermoelectric transport: Cs3ReS3F, polymorph S3

The bands are VASP's, in r²SCAN, with a Hubbard U where the polymorph has one.

The nominal charges in Cs3ReS3F are Cs +1, Re +4, S -2 and F -1.

## Thermoelectric transport in Cs3ReS3F (S3)

The values are those of state S3, which stands for the polymorph. The bands, and any rates of scattering, are those of the calculation of the carriers.

### From the bands alone

The Seebeck coefficient S is the mean entropy that a carrier takes with it, over its charge. It depends on how the time between collisions changes with energy, and not on its size, so with few carriers, all of one kind, the bands nearly settle it. Rigid bands are filled to each doping. Two simple models show how much it hangs on the scattering: one time for all carriers, and a rate in proportion to the density of states, as sound waves give. σ/τ is the conductivity for each second of that one time. A mean S is tr(σS)/tr σ, in which each direction counts by its conductivity, so off-diagonal terms can put it outside the three entries shown. The second model's rate can turn the sign of S, which is that model's doing and no prediction. Where heat excites about as many carriers as the doping gives, electrons and holes cancel in S, which then hangs on the gap and on the ratio of their times.

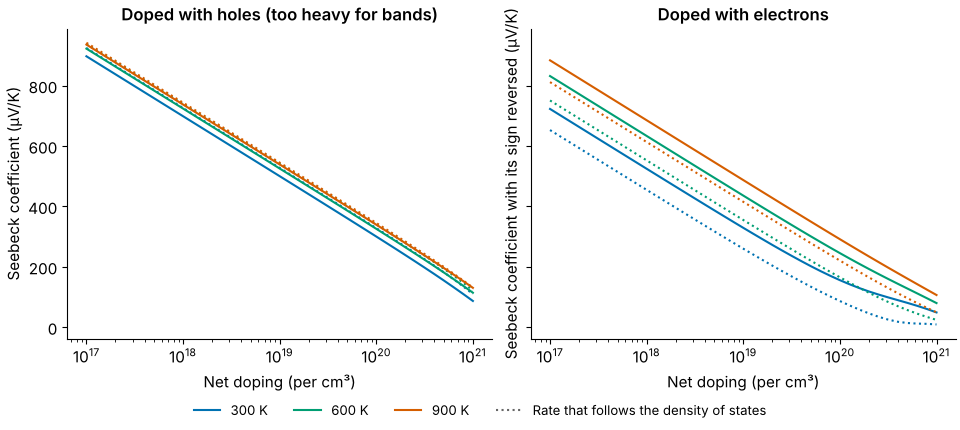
The Seebeck coefficient of Cs3ReS3F (S3) from its bands alone, for grains side by side. Solid lines give every carrier the same time between collisions, and dotted ones a rate of scattering in proportion to the density of states. Where the carriers are too heavy for bands, the values are only formal.

With holes, which are too heavy for band transport, so that these are formal values, BoltzTraP2's sums give the following, with S in μV/K:

| T (K) | Net doping per cm³ | Fermi level into the band (eV) | S xx | S yy | S zz | Mean S | Mean S in the second model | σ/τ (S/(m s)) |
| --- | --- | --- | --- | --- | --- | --- | --- | --- |
| 300 | 10¹⁷ | −0.224 | +895 | +898 | +877 | +897 | +925 | 7.98×10¹⁴ |
| 300 | 3×10¹⁷ | −0.196 | +801 | +803 | +782 | +803 | +830 | 2.39×10¹⁵ |
| 300 | 10¹⁸ | −0.164 | +697 | +699 | +679 | +699 | +726 | 7.98×10¹⁵ |
| 300 | 3×10¹⁸ | −0.136 | +602 | +605 | +584 | +604 | +632 | 2.39×10¹⁶ |
| 300 | 10¹⁹ | −0.105 | +498 | +501 | +480 | +500 | +528 | 7.98×10¹⁶ |
| 300 | 3×10¹⁹ | −0.076 | +404 | +406 | +385 | +405 | +433 | 2.39×10¹⁷ |
| 300 | 10²⁰ | −0.043 | +300 | +301 | +281 | +300 | +328 | 7.94×10¹⁷ |
| 300 | 3×10²⁰ | −0.010 | +205 | +202 | +187 | +202 | +230 | 2.35×10¹⁸ |
| 300 | 10²¹ | +0.045 | +103 | +86 | +91 | +87 | +110 | 7.36×10¹⁸ |
| 600 | 10¹⁷ | −0.477 | +944 | +921 | +931 | +923 | +938 | 6.90×10¹⁴ |
| 600 | 3×10¹⁷ | −0.421 | +850 | +826 | +836 | +828 | +843 | 2.07×10¹⁵ |
| 600 | 10¹⁸ | −0.358 | +746 | +723 | +732 | +724 | +740 | 6.90×10¹⁵ |
| 600 | 3×10¹⁸ | −0.302 | +651 | +628 | +638 | +630 | +645 | 2.07×10¹⁶ |
| 600 | 10¹⁹ | −0.239 | +548 | +524 | +534 | +526 | +541 | 6.90×10¹⁶ |
| 600 | 3×10¹⁹ | −0.182 | +453 | +429 | +439 | +431 | +446 | 2.07×10¹⁷ |
| 600 | 10²⁰ | −0.117 | +349 | +324 | +335 | +326 | +341 | 6.84×10¹⁷ |
| 600 | 3×10²⁰ | −0.055 | +253 | +226 | +241 | +228 | +242 | 2.01×10¹⁸ |
| 600 | 10²¹ | +0.032 | +147 | +112 | +137 | +114 | +123 | 6.14×10¹⁸ |
| 900 | 10¹⁷ | −0.742 | +961 | +934 | +949 | +936 | +942 | 5.75×10¹⁴ |
| 900 | 3×10¹⁷ | −0.657 | +866 | +839 | +854 | +841 | +848 | 1.73×10¹⁵ |
| 900 | 10¹⁸ | −0.564 | +763 | +736 | +750 | +738 | +744 | 5.75×10¹⁵ |
| 900 | 3×10¹⁸ | −0.479 | +668 | +641 | +656 | +643 | +649 | 1.73×10¹⁶ |
| 900 | 10¹⁹ | −0.385 | +564 | +537 | +552 | +539 | +545 | 5.75×10¹⁶ |
| 900 | 3×10¹⁹ | −0.299 | +469 | +442 | +457 | +444 | +450 | 1.72×10¹⁷ |
| 900 | 10²⁰ | −0.204 | +365 | +338 | +353 | +340 | +345 | 5.69×10¹⁷ |
| 900 | 3×10²⁰ | −0.112 | +269 | +240 | +257 | +243 | +247 | 1.66×10¹⁸ |
| 900 | 10²¹ | +0.005 | +159 | +128 | +147 | +131 | +131 | 4.98×10¹⁸ |

With four different tenths of the k-points left out of the fit, the mean S at 300 K and 10¹⁹ holes per cm³ is +500.4, +500.4, +500.4 and +500.4.

With electrons, BoltzTraP2's sums give the following, with S in μV/K:

| T (K) | Net doping per cm³ | Fermi level into the band (eV) | S xx | S yy | S zz | Mean S | Mean S in the second model | σ/τ (S/(m s)) |
| --- | --- | --- | --- | --- | --- | --- | --- | --- |
| 300 | 10¹⁷ | −0.152 | −718 | −721 | −724 | −723 | −653 | 2.28×10¹⁵ |
| 300 | 3×10¹⁷ | −0.124 | −624 | −627 | −629 | −628 | −558 | 6.83×10¹⁵ |
| 300 | 10¹⁸ | −0.092 | −520 | −523 | −526 | −525 | −455 | 2.27×10¹⁶ |
| 300 | 3×10¹⁸ | −0.064 | −426 | −429 | −432 | −431 | −361 | 6.81×10¹⁶ |
| 300 | 10¹⁹ | −0.031 | −325 | −328 | −330 | −329 | −260 | 2.25×10¹⁷ |
| 300 | 3×10¹⁹ | +0.002 | −236 | −239 | −241 | −241 | −173 | 6.63×10¹⁷ |
| 300 | 10²⁰ | +0.047 | −153 | −156 | −154 | −156 | −87 | 2.08×10¹⁸ |
| 300 | 3×10²⁰ | +0.103 | −101 | −103 | −93 | −101 | −27 | 5.42×10¹⁸ |
| 300 | 10²¹ | +0.188 | −46 | −43 | −43 | −49 | −9 | 1.34×10¹⁹ |
| 600 | 10¹⁷ | −0.373 | −830 | −831 | −826 | −832 | −751 | 1.71×10¹⁵ |
| 600 | 3×10¹⁷ | −0.316 | −735 | −736 | −732 | −737 | −656 | 5.13×10¹⁵ |
| 600 | 10¹⁸ | −0.254 | −632 | −632 | −628 | −634 | −553 | 1.71×10¹⁶ |
| 600 | 3×10¹⁸ | −0.197 | −537 | −538 | −534 | −539 | −458 | 5.12×10¹⁶ |
| 600 | 10¹⁹ | −0.134 | −434 | −435 | −430 | −436 | −355 | 1.70×10¹⁷ |
| 600 | 3×10¹⁹ | −0.075 | −341 | −342 | −337 | −343 | −263 | 5.03×10¹⁷ |
| 600 | 10²⁰ | −0.006 | −244 | −244 | −239 | −245 | −165 | 1.61×10¹⁸ |
| 600 | 3×10²⁰ | +0.066 | −163 | −162 | −156 | −164 | −87 | 4.35×10¹⁸ |
| 600 | 10²¹ | +0.168 | −81 | −76 | −74 | −80 | −24 | 1.10×10¹⁹ |
| 900 | 10¹⁷ | −0.625 | −885 | −886 | −876 | −884 | −812 | 1.25×10¹⁵ |
| 900 | 3×10¹⁷ | −0.540 | −790 | −792 | −781 | −789 | −717 | 3.75×10¹⁵ |
| 900 | 10¹⁸ | −0.447 | −686 | −688 | −678 | −686 | −613 | 1.25×10¹⁶ |
| 900 | 3×10¹⁸ | −0.361 | −592 | −593 | −583 | −591 | −519 | 3.75×10¹⁶ |
| 900 | 10¹⁹ | −0.268 | −488 | −490 | −479 | −487 | −415 | 1.25×10¹⁷ |
| 900 | 3×10¹⁹ | −0.181 | −394 | −396 | −385 | −393 | −322 | 3.71×10¹⁷ |
| 900 | 10²⁰ | −0.084 | −293 | −294 | −283 | −292 | −221 | 1.20×10¹⁸ |
| 900 | 3×10²⁰ | +0.012 | −204 | −205 | −193 | −202 | −134 | 3.32×10¹⁸ |
| 900 | 10²¹ | +0.136 | −112 | −115 | −98 | −107 | −49 | 8.71×10¹⁸ |

With four different tenths of the k-points left out of the fit, the mean S at 300 K and 10¹⁹ electrons per cm³ is −329.5, −329.6, −329.3 and −329.3.

### With calculated scattering

The power factor S²σ needs the time between collisions, which the calculation of the mobility gave state by state. The figure of merit is zT = S²σT/(κₑ + κₗ), where κₑ is the heat that the carriers conduct and κₗ the lattice's. The means are for grains side by side, which is the most that a polycrystal can conduct. In their Seebeck coefficient each direction counts by its conductivity, whereas AMSET's printout, shown with the mobility, has the plain mean. By convention here, the highest power factor is sought only where the Seebeck coefficient is at least 100 μV/K in size, and the highest zT at any doping. L = κₑ/σT is the Lorenz number, which tends to π²k²/3e² in a metal. The lattice's conductivity is the polymorph's mean from its phonons in the learned potential, with that calculation's limits, which grow when it is hot: 0.39 W/(m K) at 300 K, 0.30 W/(m K) at 600 K and 0.26 W/(m K) at 900 K.

With electrons at 300 K, the tensors that AMSET returned give:

| Electrons per cm³ | σ (S/cm) | S (μV/K) | S²σ (μW/(cm K²)) | κₑ (W/(m K)) | L (10⁻⁸ V²/K²) | zT |
| --- | --- | --- | --- | --- | --- | --- |
| 3×10¹⁷ | 0.153 | −610 | 0.0570 | 8.23×10⁻⁵ | 1.79 | 0.0044 |
| 10¹⁸ | 0.502 | −507 | 0.129 | 2.70×10⁻⁴ | 1.79 | 0.010 |
| 3×10¹⁸ | 1.47 | −415 | 0.253 | 7.92×10⁻⁴ | 1.80 | 0.020 |
| 10¹⁹ | 4.70 | −315 | 0.465 | 0.00257 | 1.82 | 0.036 |
| 3×10¹⁹ | 13.3 | −227 | 0.685 | 0.00737 | 1.85 | 0.052 |
| 10²⁰ | 38.7 | −144 | 0.800 | 0.0223 | 1.92 | 0.059 |
| 3×10²⁰ | 90.6 | −86 | 0.675 | 0.0538 | 1.98 | 0.046 |
| 10²¹ | 181 | −38 | 0.265 | 0.104 | 1.92 | 0.016 |

The power factor peaks, between those rows, at 0.800 μW/(cm K²), with 1.0×10²⁰ electrons per cm³ and S = −144 μV/K. The coarser mesh gives 0.803. The figure of merit peaks, between those rows, at 0.0591, with 8.2×10¹⁹ electrons per cm³ and S = −156 μV/K. The coarser mesh gives 0.0593. The best row has zT = 8.00×10⁻⁵ W/(m K²) × 300 K / (0.0223 + 0.386) W/(m K) = 0.059.

With electrons at 600 K, the tensors that AMSET returned give:

| Electrons per cm³ | σ (S/cm) | S (μV/K) | S²σ (μW/(cm K²)) | κₑ (W/(m K)) | L (10⁻⁸ V²/K²) | zT |
| --- | --- | --- | --- | --- | --- | --- |
| 3×10¹⁷ | 0.0507 | −719 | 0.0262 | 4.19×10⁻⁵ | 1.38 | 0.0053 |
| 10¹⁸ | 0.168 | −616 | 0.0637 | 1.38×10⁻⁴ | 1.37 | 0.013 |
| 3×10¹⁸ | 0.497 | −522 | 0.136 | 4.08×10⁻⁴ | 1.37 | 0.027 |
| 10¹⁹ | 1.62 | −420 | 0.285 | 0.00133 | 1.37 | 0.058 |
| 3×10¹⁹ | 4.67 | −327 | 0.500 | 0.00384 | 1.37 | 0.10 |
| 10²⁰ | 14.3 | −230 | 0.752 | 0.0118 | 1.38 | 0.15 |
| 3×10²⁰ | 36.0 | −148 | 0.792 | 0.0297 | 1.38 | 0.15 |
| 10²¹ | 79.6 | −69 | 0.382 | 0.0673 | 1.41 | 0.063 |

The power factor peaks, between those rows, at 0.820 μW/(cm K²), with 2.1×10²⁰ electrons per cm³ and S = −173 μV/K. The coarser mesh gives 0.823. The figure of merit peaks, between those rows, at 0.156, with 1.8×10²⁰ electrons per cm³ and S = −183 μV/K. The coarser mesh gives 0.156. The best row has zT = 7.52×10⁻⁵ W/(m K²) × 600 K / (0.0118 + 0.295) W/(m K) = 0.15.

With electrons at 900 K, the tensors that AMSET returned give:

| Electrons per cm³ | σ (S/cm) | S (μV/K) | S²σ (μW/(cm K²)) | κₑ (W/(m K)) | L (10⁻⁸ V²/K²) | zT |
| --- | --- | --- | --- | --- | --- | --- |
| 3×10¹⁷ | 0.0226 | −776 | 0.0136 | 2.01×10⁻⁵ | 0.99 | 0.0047 |
| 10¹⁸ | 0.0750 | −672 | 0.0339 | 6.59×10⁻⁵ | 0.98 | 0.012 |
| 3×10¹⁸ | 0.223 | −578 | 0.0745 | 1.96×10⁻⁴ | 0.97 | 0.026 |
| 10¹⁹ | 0.731 | −475 | 0.165 | 6.40×10⁻⁴ | 0.97 | 0.057 |
| 3×10¹⁹ | 2.13 | −381 | 0.309 | 0.00186 | 0.97 | 0.11 |
| 10²⁰ | 6.68 | −279 | 0.521 | 0.00587 | 0.98 | 0.18 |
| 3×10²⁰ | 17.7 | −189 | 0.636 | 0.0157 | 0.99 | 0.21 |
| 10²¹ | 42.9 | −97 | 0.401 | 0.0399 | 1.03 | 0.12 |

The power factor peaks, between those rows, at 0.636 μW/(cm K²), with 2.8×10²⁰ electrons per cm³ and S = −196 μV/K. The coarser mesh gives 0.633. The figure of merit peaks, between those rows, at 0.208, with 2.6×10²⁰ electrons per cm³ and S = −201 μV/K. The coarser mesh gives 0.206. The best row has zT = 6.36×10⁻⁵ W/(m K²) × 900 K / (0.0157 + 0.262) W/(m K) = 0.21.

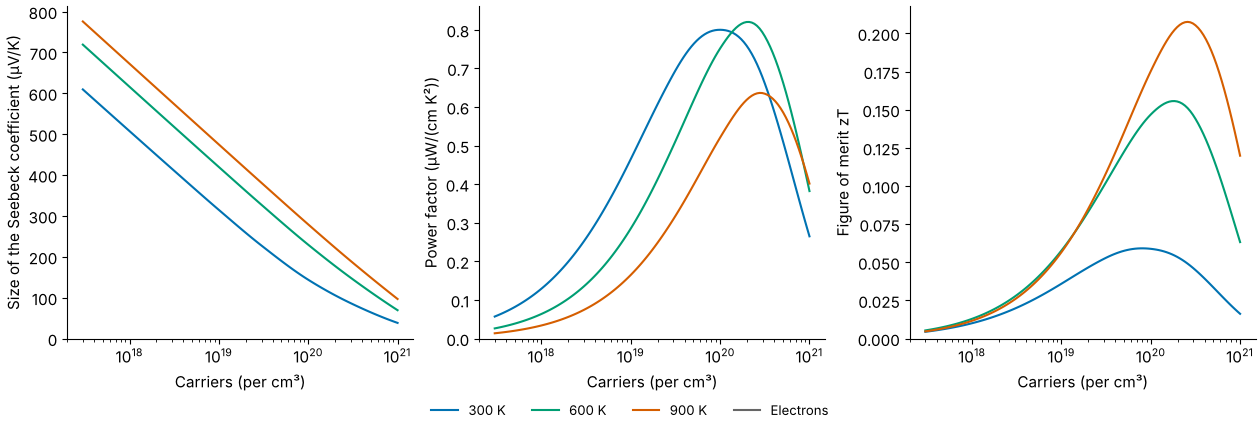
The Seebeck coefficient, power factor and figure of merit of Cs3ReS3F (S3) against doping, for grains side by side, with calculated scattering rates. Each curve ends at 10²¹ per cm³, or sooner where the Fermi level lies too deep in the band for these sums. The free path is too short for the Boltzmann equation for electrons at 300, 600 and 900 K.

### Limits

The error bar on a Seebeck coefficient from the bands alone is its largest change when a tenth of the k-points is left out of the fit. An error bar on a value with calculated scattering is its change on a coarser mesh. That covers the sampling alone, and not the functional or the model. The electrons' coupling to polar phonons is α = 4.5, and AMSET's rates are only of the first order in it, so their mobility from the Boltzmann equation is rough. At 300, 600 and 900 K the electrons' free path is no more than an atomic spacing, so the Boltzmann equation fails there, with all that rests on it. Spin–orbit coupling is left out of S3, though heavy elements make up much of a band edge in the run that relaxed the cell, so that side's mass is uncertain. No power factor is given for holes. The holes' conductivity mass is over 3 electron masses, so they would go only about an atomic spacing between collisions, and band transport doesn't describe them. The holes are so heavy that they may hop, and the Seebeck coefficient of a band then doesn't apply. The error bar on zT also has that of the lattice's conductivity, 20% at 300 K and taken as the same share when hot, added in quadrature. A power factor is only as good as the mobility, whose limits it shares, and so is zT. The bands are taken as rigid, and as they are at 0 K. Whether the crystal can be doped so far, or survives these temperatures, isn't decided here.
